# Inelastic neutron scattering: Np4P3Cl7, polymorph S5

The nominal charges in Np4P3Cl7 are Np +4, P -3 and Cl -1.

The potential here is PET-OMat (pet-omat-s v1.0.0), an open one that learned PBE and covers these elements. It has no spin–orbit coupling, and no bar covers that. Np is given a mass of 237.05, and the heat and damage of radioactive decay are left out.

A neutron that creates a phonon loses that phonon's energy, so the scattering at each momentum transfer Q maps the spectrum. For one mode of angular frequency ω and eigenvector e, the strength is |Σ b·exp(−Q·U·Q/2)·(Q·e)/√m|²·(n + 1)·ħ/(2ω). Σ runs over the primitive cell's N atoms, b is the natural element's coherent scattering length in pymatgen's table, U the atom's mean square displacement, m its mass and n the mode's occupation. The dynamical matrix is taken at Q with the atoms' positions in its phases, so e already holds the phase factor through which the atoms interfere. S(Q, E) is the sum of the strengths in an energy bin, averaged over the directions of Q, and divided by N and by the bin's width. Modes under 0.1 THz are left out.

## Polymorph S5

The phonons are PET-OMat's, from a supercell of 224 atoms. In each of 40 shells of Q, 0.25 1/Å thick, 100 vectors were drawn at random. The table gives S(Q, E) in thousandths of fm² per meV and atom, averaged over ranges of Q in 1/Å. Empty rows are skipped. Below the optical modes the scattering comes from few of the vectors, and is the least sure. Warming fills the low modes, but its thermal factor also weakens every one-phonon line, so the warm spectrum can lie under the cold one at high energies.

| Energy (meV) | 20 K, Q 0 to 2 | 20 K, Q 2 to 4 | 20 K, Q 4 to 6 | 20 K, Q 6 to 8 | 20 K, Q 8 to 10 | 300 K, Q 2 to 10 |
| --- | --- | --- | --- | --- | --- | --- |
| 0.0 to 1.4 | 11.8 | 165.7 | 192.1 | 673.7 | 1006.0 | 2219.6 |
| 1.4 to 2.9 | 7.2 | 124.6 | 280.0 | 500.0 | 869.0 | 1584.4 |
| 2.9 to 4.3 | 5.2 | 89.3 | 208.9 | 384.0 | 588.2 | 840.2 |
| 4.3 to 5.8 | 6.1 | 87.2 | 212.0 | 398.8 | 624.7 | 685.5 |
| 5.8 to 7.2 | 5.1 | 79.9 | 199.5 | 361.5 | 556.0 | 536.6 |
| 7.2 to 8.7 | 5.9 | 69.1 | 183.9 | 326.0 | 486.4 | 395.5 |
| 8.7 to 10.1 | 14.2 | 129.6 | 332.1 | 571.5 | 806.3 | 529.7 |
| 10.1 to 11.5 | 13.1 | 108.0 | 290.8 | 472.5 | 720.8 | 418.0 |
| 11.5 to 13.0 | 9.4 | 81.1 | 198.7 | 353.3 | 498.2 | 268.1 |
| 13.0 to 14.4 | 3.1 | 23.2 | 56.6 | 105.4 | 139.9 | 67.2 |
| 14.4 to 15.9 | 3.5 | 28.3 | 77.4 | 127.5 | 182.2 | 88.1 |
| 15.9 to 17.3 | 6.0 | 43.6 | 105.1 | 182.6 | 289.0 | 134.7 |
| 17.3 to 18.8 | 6.5 | 46.5 | 108.6 | 194.3 | 281.0 | 136.8 |
| 18.8 to 20.2 | 16.7 | 109.0 | 283.4 | 508.1 | 693.0 | 304.8 |
| 20.2 to 21.7 | 14.4 | 91.2 | 245.0 | 411.1 | 601.1 | 253.9 |
| 21.7 to 23.1 | 15.2 | 95.1 | 237.6 | 423.7 | 619.2 | 240.1 |
| 23.1 to 24.5 | 7.7 | 41.9 | 112.0 | 202.2 | 283.4 | 107.3 |
| 24.5 to 26.0 | 7.5 | 47.0 | 121.5 | 218.1 | 295.8 | 118.9 |
| 26.0 to 27.4 | 9.9 | 63.4 | 165.3 | 305.2 | 445.0 | 154.3 |
| 27.4 to 28.9 | 11.7 | 64.0 | 147.9 | 278.5 | 427.1 | 145.1 |
| 28.9 to 30.3 | 3.8 | 20.2 | 50.8 | 90.7 | 139.5 | 51.3 |
| 30.3 to 31.8 | 1.5 | 7.2 | 17.5 | 33.4 | 49.3 | 18.4 |
| 31.8 to 33.2 | 0.6 | 3.2 | 9.4 | 16.1 | 26.0 | 10.4 |
| 33.2 to 34.6 | 0.1 | 0.4 | 1.5 | 1.8 | 3.0 | 1.3 |
| 49.1 to 50.5 | 1.2 | 4.7 | 15.1 | 25.2 | 34.6 | 12.5 |
| 54.9 to 56.3 | 1.1 | 3.7 | 13.4 | 21.0 | 32.1 | 10.1 |

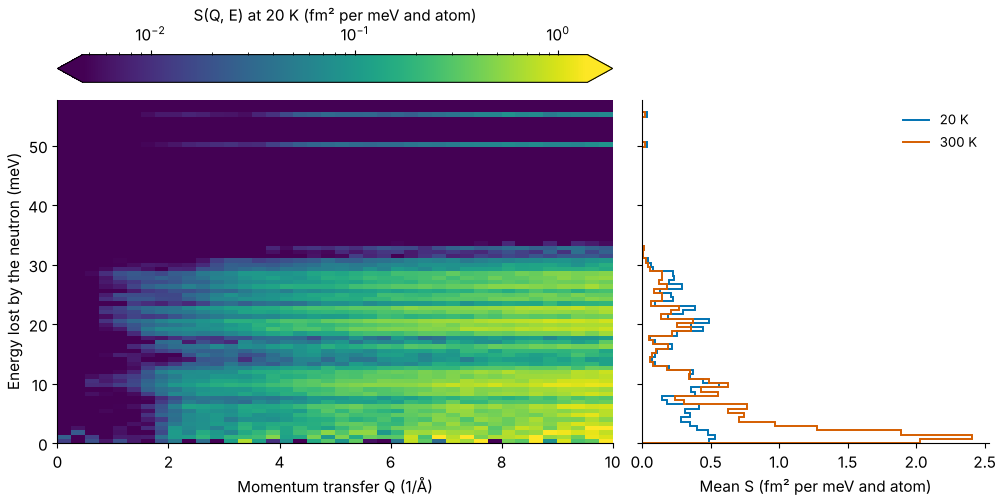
The coherent one-phonon scattering by a powder of S5 at 20 K (left, on a logarithmic scale), and its mean over Q from 2 to 10 1/Å at two temperatures (right). The speckle comes from sampling 100 vectors in each shell of Q.

These are the peaks of the mean spectrum at 20 K. A peak is a bin, 0.72 meV wide, that stands over three combined standard errors above the dip between it and any higher one. The search starts after the first bin that lies wholly above 0.1 THz, and at most the ten highest are listed.

| Energy (meV) | THz | S (fm² per meV and atom) | Standard error of S over ten batches of directions |
| --- | --- | --- | --- |
| 6.1 | 1.48 | 0.4185 | ±0.0053 |
| 9.7 | 2.36 | 0.5630 | ±0.0072 |
| 16.2 | 3.93 | 0.2180 | ±0.0070 |
| 19.1 | 4.62 | 0.4425 | ±0.0070 |
| 20.6 | 4.97 | 0.4855 | ±0.0072 |
| 22.7 | 5.50 | 0.3874 | ±0.0053 |
| 24.2 | 5.85 | 0.2264 | ±0.0043 |
| 26.3 | 6.37 | 0.2898 | ±0.0076 |
| 27.8 | 6.72 | 0.2325 | ±0.0034 |
| 50.2 | 12.13 | 0.0398 | ±0.0009 |

## Limits

As a test, six supercells were drawn from the harmonic phonons' own distribution of displacements, with zero-point motion. This is the rms force that the harmonic constants miss in them, as a share of the whole, at the first of 100, 300 and 600 K where it passes 40%. A large share need not shift an element's mean frequency much.

| T (K) | All atoms of S5 | P | Cl | Np |
| --- | --- | --- | --- | --- |
| 600 | 39% | 32% | 41% | 41% |

The bars cover the sampling alone. Incoherent scattering, absorption, scattering by several phonons and the modes' widths are left out, as is which Q and E an instrument can reach. For these phonons DFT's structure of S5 was relaxed afresh in PET-OMat, which changed it by 10.4% in volume and up to 0.72 Å in an atom's place. The phonons are those of the result, which can differ from the search's structure too. For Cl in S5 41% of the rms force isn't harmonic at 600 K, so that element's motion is rough from there. No separate long-range electric term is added to the phonons, so the splitting of longitudinal from transverse optical modes is missing at Γ and rough near it. The potential has no spins, and magnetic scattering is left out.


Relaxed in PET-OMat, S5 has the same structure as S3, with no atom over 0.02 Å from its counterpart. So these values are that one
  structure's, and can't tell those polymorphs apart.